# Inelastic neutron scattering: Th4Sc2Pd2O13, polymorph F2

The nominal charges in Th4Sc2Pd2O13 are Th +4, Sc +3, Pd +2 and O -2.

The potential here is PET-OMat (pet-omat-s v1.0.0), an open one that learned PBE and covers these elements. It has no spin–orbit coupling, and no bar covers that. Th is given a mass of 232.04, and the heat and damage of radioactive decay are left out.

A neutron that creates a phonon loses that phonon's energy, so the scattering at each momentum transfer Q maps the spectrum. For one mode of angular frequency ω and eigenvector e, the strength is |Σ b·exp(−Q·U·Q/2)·(Q·e)/√m|²·(n + 1)·ħ/(2ω). Σ runs over the primitive cell's N atoms, b is the natural element's coherent scattering length in pymatgen's table, U the atom's mean square displacement, m its mass and n the mode's occupation. The dynamical matrix is taken at Q with the atoms' positions in its phases, so e already holds the phase factor through which the atoms interfere. S(Q, E) is the sum of the strengths in an energy bin, averaged over the directions of Q, and divided by N and by the bin's width. Modes under 0.1 THz are left out.

Polymorph F2's values are those of ordering F2-1 (P-1, 42 atoms) alone. It stands for 100% of the weight at 300 K, which is its own and that of any other orderings that weren't calculated and are assigned to it. It is periodic, so disorder among the sites isn't included.

## Polymorph F2

The phonons are PET-OMat's, from a supercell of 420 atoms. In each of 40 shells of Q, 0.25 1/Å thick, 100 vectors were drawn at random. The table gives S(Q, E) in thousandths of fm² per meV and atom, averaged over ranges of Q in 1/Å. Empty rows are skipped. Below the optical modes the scattering comes from few of the vectors, and is the least sure. Warming fills the low modes, but its thermal factor also weakens every one-phonon line, so the warm spectrum can lie under the cold one at high energies.

| Energy (meV) | 20 K, Q 0 to 2 | 20 K, Q 2 to 4 | 20 K, Q 4 to 6 | 20 K, Q 6 to 8 | 20 K, Q 8 to 10 | 300 K, Q 2 to 10 |
| --- | --- | --- | --- | --- | --- | --- |
| 0.0 to 2.0 | 0.6 | 4.0 | 3.9 | 9.1 | 45.0 | 125.4 |
| 2.0 to 4.1 | 2.0 | 18.7 | 46.9 | 81.7 | 118.7 | 306.1 |
| 4.1 to 6.1 | 1.1 | 12.5 | 35.6 | 52.6 | 73.9 | 172.1 |
| 6.1 to 8.2 | 0.9 | 11.7 | 26.5 | 55.4 | 89.4 | 149.8 |
| 8.2 to 10.2 | 1.9 | 20.0 | 48.2 | 95.3 | 152.1 | 210.2 |
| 10.2 to 12.2 | 2.7 | 27.7 | 66.7 | 127.3 | 211.0 | 249.4 |
| 12.2 to 14.3 | 2.2 | 25.3 | 59.0 | 116.1 | 181.5 | 193.0 |
| 14.3 to 16.3 | 1.7 | 17.3 | 42.4 | 84.9 | 130.9 | 124.0 |
| 16.3 to 18.4 | 2.2 | 21.6 | 51.6 | 99.9 | 143.4 | 128.6 |
| 18.4 to 20.4 | 2.2 | 20.9 | 46.9 | 94.3 | 144.1 | 114.8 |
| 20.4 to 22.5 | 2.0 | 15.2 | 37.2 | 68.7 | 109.5 | 81.1 |
| 22.5 to 24.5 | 1.9 | 17.8 | 41.1 | 85.1 | 123.7 | 88.9 |
| 24.5 to 26.5 | 2.3 | 20.7 | 49.0 | 93.0 | 139.5 | 94.6 |
| 26.5 to 28.6 | 1.7 | 14.4 | 38.8 | 71.9 | 104.3 | 69.3 |
| 28.6 to 30.6 | 1.9 | 17.4 | 44.1 | 80.5 | 123.4 | 77.6 |
| 30.6 to 32.7 | 2.2 | 21.9 | 60.1 | 104.3 | 156.3 | 97.7 |
| 32.7 to 34.7 | 2.2 | 23.2 | 58.9 | 109.3 | 166.2 | 98.7 |
| 34.7 to 36.7 | 1.9 | 21.7 | 56.3 | 102.0 | 149.6 | 89.5 |
| 36.7 to 38.8 | 1.7 | 19.6 | 48.5 | 89.4 | 131.6 | 76.5 |
| 38.8 to 40.8 | 1.8 | 15.6 | 43.8 | 80.3 | 114.1 | 65.0 |
| 40.8 to 42.9 | 1.8 | 15.2 | 41.4 | 71.7 | 104.3 | 58.7 |
| 42.9 to 44.9 | 2.0 | 14.5 | 37.1 | 64.8 | 93.7 | 52.0 |
| 44.9 to 47.0 | 1.8 | 11.4 | 29.5 | 56.8 | 81.6 | 43.8 |
| 47.0 to 49.0 | 2.0 | 13.1 | 35.2 | 63.9 | 93.9 | 49.6 |
| 49.0 to 51.0 | 2.7 | 14.2 | 37.4 | 66.3 | 102.8 | 52.4 |
| 51.0 to 53.1 | 2.2 | 11.0 | 27.7 | 51.0 | 76.9 | 39.3 |
| 53.1 to 55.1 | 2.2 | 10.6 | 28.1 | 47.6 | 74.1 | 37.4 |
| 55.1 to 57.2 | 2.0 | 9.9 | 24.8 | 44.1 | 70.5 | 34.7 |
| 57.2 to 59.2 | 1.2 | 5.7 | 14.4 | 25.2 | 42.1 | 20.2 |
| 59.2 to 61.2 | 1.0 | 5.5 | 15.2 | 27.3 | 39.2 | 19.9 |
| 61.2 to 63.3 | 0.7 | 3.4 | 10.2 | 17.7 | 28.2 | 13.2 |
| 63.3 to 65.3 | 1.2 | 6.7 | 18.0 | 30.7 | 44.8 | 22.1 |
| 65.3 to 67.4 | 0.7 | 3.7 | 9.4 | 16.0 | 26.8 | 12.1 |
| 67.4 to 69.4 | 1.2 | 5.4 | 15.9 | 29.2 | 43.1 | 20.5 |
| 69.4 to 71.5 | 1.4 | 6.3 | 18.3 | 30.5 | 45.8 | 22.3 |
| 71.5 to 73.5 | 1.4 | 6.4 | 17.6 | 31.6 | 51.4 | 23.4 |
| 73.5 to 75.5 | 1.1 | 4.5 | 12.2 | 20.9 | 31.5 | 15.1 |
| 75.5 to 77.6 | 0.8 | 3.2 | 8.6 | 18.0 | 24.9 | 11.7 |
| 77.6 to 79.6 | 0.2 | 0.7 | 2.0 | 3.2 | 5.2 | 2.4 |

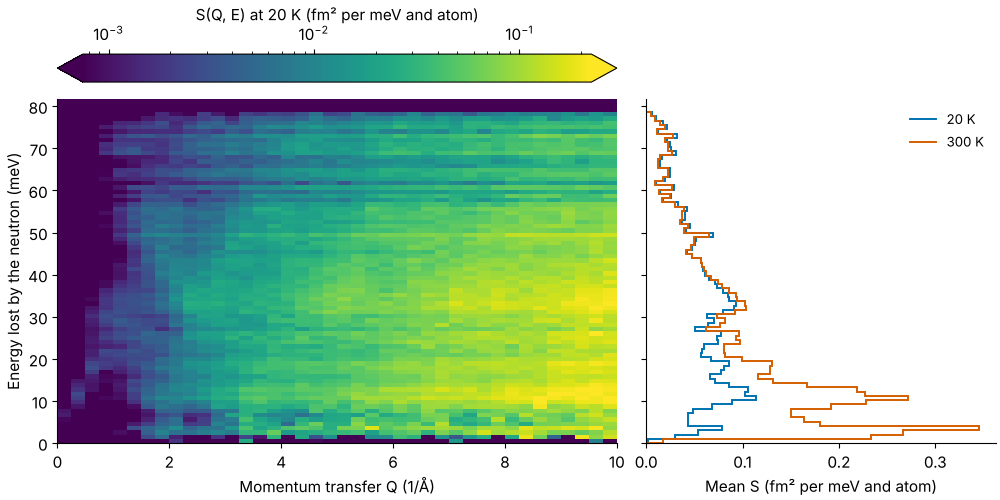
The coherent one-phonon scattering by a powder of F2 at 20 K (left, on a logarithmic scale), and its mean over Q from 2 to 10 1/Å at two temperatures (right). The speckle comes from sampling 100 vectors in each shell of Q.

These are the peaks of the mean spectrum at 20 K. A peak is a bin, 1.02 meV wide, that stands over three combined standard errors above the dip between it and any higher one. The search starts after the first bin that lies wholly above 0.1 THz, and at most the ten highest are listed.

| Energy (meV) | THz | S (fm² per meV and atom) | Standard error of S over ten batches of directions |
| --- | --- | --- | --- |
| 3.6 | 0.86 | 0.0787 | ±0.0035 |
| 10.7 | 2.59 | 0.1137 | ±0.0033 |
| 18.9 | 4.57 | 0.0858 | ±0.0029 |
| 26.0 | 6.29 | 0.0773 | ±0.0014 |
| 33.2 | 8.02 | 0.0927 | ±0.0019 |
| 49.5 | 11.97 | 0.0689 | ±0.0016 |
| 51.5 | 12.46 | 0.0459 | ±0.0009 |
| 60.7 | 14.69 | 0.0291 | ±0.0006 |
| 68.9 | 16.66 | 0.0308 | ±0.0005 |
| 73.0 | 17.65 | 0.0315 | ±0.0006 |

## Limits

As a test, six supercells were drawn from the harmonic phonons' own distribution of displacements, with zero-point motion. This is the rms force that the harmonic constants miss in them, as a share of the whole, at the first of 100, 300 and 600 K where it passes 40%. A large share need not shift an element's mean frequency much.

| T (K) | All atoms of F2 | O | Sc | Pd | Th |
| --- | --- | --- | --- | --- | --- |
| 600 | 37% | 36% | 46% | 23% | 42% |

The bars cover the sampling alone. Incoherent scattering, absorption, scattering by several phonons and the modes' widths are left out, as is which Q and E an instrument can reach. As relaxed in the potential, F2 has only the symmetry P1 within the tolerance used, so tensors' entries that DFT's P-1 forbids, and small differences between its equal sites, shouldn't be trusted. This potential isn't exactly invariant under rotation, so that need not be a real distortion. For Sc in F2 46% of the rms force isn't harmonic at 600 K, so that element's motion is rough from there. No separate long-range electric term is added to the phonons, so the splitting of longitudinal from transverse optical modes is missing at Γ and rough near it.
